# Bound pairs of defects: YMnCNO3, polymorph S17

The nominal charges in YMnCNO3 are Y +3, Mn +2, C +4, N -3 and O -2.

Defects of opposite charge attract, and two antisites that undo each other can sit side by side. So the cheapest neutral exchanges or pairs of vacancies were put in one cell and relaxed, the first on its chosen site and the second on the nearest site of its kind. A vacancy near its own interstitial wasn't tried. Such a pair may heal, but where it doesn't it can be much cheaper than the two apart. Such a cell is neutral, but its dipole still meets its images. That is taken away as for two point charges, of the size that the two have when apart, in the static permittivity, and half of it joins the error bar, taken at their nominal charges if those are larger.

The supercell of 84 atoms, the settings of VASP's r²SCAN+rVV10+U, the formation energy and the crystal's chemical potentials are those of the native point defects. There the perfect cell's energy was −1015.7080 eV, and the band edges gave E_v = 3.779 eV and a gap of 2.87 eV.

## The N-on-O antisite with the O-on-N antisite

The two sites are 3.07 Å apart in the perfect crystal. VASP printed this energy after each step of the relaxation, in eV, and then these last iterations.

```
   1 F= -.10130612E+04 E0= -.10130612E+04  d E =-.120346E-16  mag=    -0.0000
   1 F= -.10136158E+04 E0= -.10136158E+04  d E =-.101362E+04  mag=     0.0045
   2 F= -.10136250E+04 E0= -.10136250E+04  d E =-.101363E+04  mag=    -0.0102
   3 F= -.10136557E+04 E0= -.10136557E+04  d E =-.101366E+04  mag=    -0.0003
   4 F= -.10137377E+04 E0= -.10137377E+04  d E =-.101374E+04  mag=    -0.0000
   5 F= -.10138378E+04 E0= -.10138378E+04  d E =-.101384E+04  mag=     0.0001
   6 F= -.10139071E+04 E0= -.10139071E+04  d E =-.101391E+04  mag=     0.0006
   7 F= -.10138948E+04 E0= -.10138948E+04  d E =-.101389E+04  mag=     0.0008
   8 F= -.10140801E+04 E0= -.10140801E+04  d E =-.101408E+04  mag=    -0.0001
   9 F= -.10140586E+04 E0= -.10140586E+04  d E =-.101406E+04  mag=     0.0014
  10 F= -.10144606E+04 E0= -.10144606E+04  d E =-.101446E+04  mag=    -0.0004
  11 F= -.10142421E+04 E0= -.10142421E+04  d E =-.101424E+04  mag=     0.0004
  12 F= -.10145611E+04 E0= -.10145611E+04  d E =-.101456E+04  mag=     0.0001
  13 F= -.10144732E+04 E0= -.10144732E+04  d E =-.101447E+04  mag=     0.0007
  14 F= -.10145933E+04 E0= -.10145933E+04  d E =-.101459E+04  mag=     0.0000
  15 F= -.10145671E+04 E0= -.10145671E+04  d E =-.101457E+04  mag=    -0.0002
  16 F= -.10146152E+04 E0= -.10146152E+04  d E =-.101462E+04  mag=     0.0009
  17 F= -.10145931E+04 E0= -.10145931E+04  d E =-.101459E+04  mag=     0.0002
  18 F= -.10146167E+04 E0= -.10146167E+04  d E =-.101462E+04  mag=    -0.0003
  19 F= -.10146170E+04 E0= -.10146170E+04  d E =-.101462E+04  mag=     0.0002
  20 F= -.10146192E+04 E0= -.10146192E+04  d E =-.101462E+04  mag=     0.0000
  21 F= -.10146214E+04 E0= -.10146214E+04  d E =-.101462E+04  mag=    -0.0001
  22 F= -.10146224E+04 E0= -.10146224E+04  d E =-.101462E+04  mag=     0.0000
  23 F= -.10146233E+04 E0= -.10146233E+04  d E =-.101462E+04  mag=    -0.0000
  24 F= -.10146245E+04 E0= -.10146245E+04  d E =-.101462E+04  mag=     0.0007
  25 F= -.10146240E+04 E0= -.10146240E+04  d E =-.101462E+04  mag=    -0.0001
  26 F= -.10146267E+04 E0= -.10146267E+04  d E =-.101463E+04  mag=     0.0003
  27 F= -.10146261E+04 E0= -.10146261E+04  d E =-.101463E+04  mag=    -0.0002
  28 F= -.10146279E+04 E0= -.10146279E+04  d E =-.101463E+04  mag=    -0.0002
  29 F= -.10146253E+04 E0= -.10146253E+04  d E =-.101463E+04  mag=    -0.0001
   1 F= -.10146253E+04 E0= -.10146253E+04  d E =-.135440E-15  mag=    -0.0000

       N       E                     dE             d eps       ncg     rms          rms(c)
DAV:   1    -0.101462538467E+04   -0.10146E+04   -0.89124E-04  1176   0.107E-01    0.490E-02
DAV:   2    -0.101462536986E+04    0.14811E-04   -0.24205E-04   736   0.428E-02    0.449E-02
DAV:   3    -0.101462535160E+04    0.18260E-04   -0.91919E-05   736   0.214E-02    0.299E-02
DAV:   4    -0.101462533155E+04    0.20052E-04   -0.12999E-04   712   0.349E-02
   1 F= -.10146253E+04 E0= -.10146253E+04  d E =-.135440E-15  mag=    -0.0000

  free  energy   TOTEN  =     -1014.62533155 eV
  energy  without entropy=    -1014.62533155  energy(sigma->0) =    -1014.62533155
```

With the other k-point the same atoms gave this.

```
   1 F= -.10146664E+04 E0= -.10146664E+04  d E =-.119642E-13  mag=    -0.0000
```

Among the native defects, the two relaxed states gave these values.

| State | E_defect − E_perfect (eV) | Far atoms' constant (V) | E_corr (eV) | E_f against the pure elements, at E_F = 0 (eV) |
|---|---|---|---|---|
| N-on-O antisite at −1 | 4.127 | −0.008 | 0.122 | 3.71 |
| O-on-N antisite at +1 | −2.945 | 0.033 | 0.096 | −2.31 |

The pair's cell lies −1014.6253 − (−1015.7080) = 1.083 eV from the perfect one, and its largest force ended at 0.146 eV/Å. The relaxation and the second sampling of k took 103 min of wall time on 16 CPU cores. Far apart the two are cheapest at charges −1 and +1, where they cost (4.127) + (0.122) + (−2.945) + (0.096) = 1.400 eV, counting each one's difference and its correction. Two such point charges attract by 0.388 eV among their images and by 0.346 eV alone, so +0.042 eV is added to the pair's cell. Their binding energy is 1.400 − (1.125) = 0.27 ± 0.08 eV, where a positive value means that they attract. The error bar covers the k-points, the corrections and the three relaxations, and leaves out strain between images and the functional. An exchange adds and removes nothing, so the pair costs 1.13 eV under any conditions.

At the undoped crystal's Fermi level at 600 K a lone defect can take another charge. In their lowest charges there, the two cost 1.31 eV when fixed by the rival phases, so against those the neutral pair is bound by 0.19 eV. A charged pair wasn't tried, and could bind more.

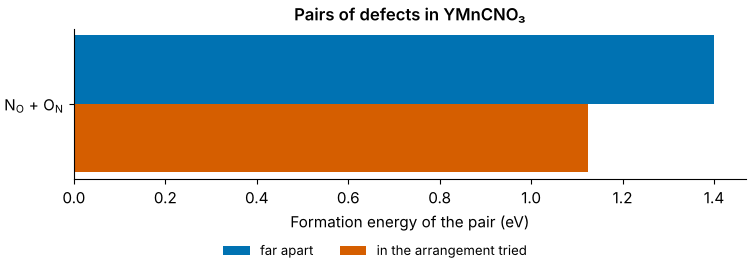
Each neutral pair's formation energy with its two defects far apart, and with the second on the nearest site of its kind to the first one's chosen site, which needn't be the closest pair in the crystal. The difference is their binding energy. A subscript is the site.

One arrangement of each pair was tried: the first defect on its chosen site, and the second on the nearest to that, which needn't be its own best. Another may bind more strongly.
